# The electronic properties of each polymorph of Ge2Bi3Sb3F32

The nominal charges in Ge2Bi3Sb3F32 are Ge +4, Bi +3, Sb +5 and F -1. A search with a learned interatomic potential found its low states, of which a few were chosen to stand for the rest. The states were relaxed in DFT (VASP 6.6.1, r²SCAN+rVV10, PAW, a cutoff of 600 eV, no spin-orbit coupling and no U), keeping their symmetry. They were picked by the potential's energies, as the lowest states of the close polymorphs and of some unlike ones, with samples of the orderings, so some low states are left out. The relaxations used a coarser k-mesh than the final energies and bands. A structure is given by its space group, its conventional cell in Å and degrees, and one atom of each site, with its Wyckoff position and fractional coordinates. Wave vectors and meshes refer to the primitive cell that was calculated, which isn't always the one printed. An atom's neighbours are those within 1.2 times the distance of its nearest, with each distance scaled by the two atoms' covalent radii, and any within the sum of those radii.

The states, with their space group (at a looser tolerance than in the listed structures), their energy in meV per atom above the lowest in DFT and in the learned potential, their volume in Å³/atom, and their r²SCAN+rVV10 gap in eV:
F2-1 (one ordering of polymorph F2), P1: 0.0, +0.2, 14.73, 5.30 (9.09 in the hybrid)
F1-1 (one ordering of polymorph F1), P1: +0.7, 0.0, 14.81, 5.01 (8.71 in the hybrid)
S4 (an ordered state), P1: +1.8, +2.1, 14.54, 5.24 (9.00 in the hybrid)
S6 (an ordered state), P1: +1.8, +2.8, 14.59, 5.31 (9.05 in the hybrid)
S7 (an ordered state), P1: +2.7, +3.1, 14.31, 4.75 (8.41 in the hybrid)
F3-1 (one ordering of polymorph F3), P1: +3.5, +2.1, 14.69, 5.18 (8.98 in the hybrid)
S5 (an ordered state), P1: +4.3, +2.3, 15.12, 5.33 (9.07 in the hybrid)
S8 (an ordered state), P1: +5.1, +3.3, 15.40, 4.88 (8.61 in the hybrid)
F2-2 (an ordering of polymorph F2), P1: +8.1, +9.8, 14.62, 4.98 (8.77 in the hybrid)
F3-2 (an ordering of polymorph F3), P1: +8.9, +6.1, 14.15, 4.59 (8.67 in the hybrid)
S10 (an ordered state), P1: +9.7, +3.4, 15.06, 5.03 (8.64 in the hybrid)
F1-2 (an ordering of polymorph F1), P1: +10.1, +7.5, 14.84, 4.70 (8.76 in the hybrid)
S76 (an ordered state), P1: +10.9, +7.6, 13.75, 4.44 (8.10 in the hybrid)
S30 (an ordered state), P1: +12.6, +5.9, 14.80, 4.83 (8.48 in the hybrid)
F1-SQS (a special quasirandom structure of polymorph F1), P1: +12.8, +10.6, 14.81, 4.52 (8.71 in the hybrid)
S38 (an ordered state), P1: +17.5, +6.1, 15.37, 5.42 (9.02 in the hybrid)
S227 (an ordered state), P1: +19.9, +11.9, 14.69, 4.72 (8.27 in the hybrid)
S802 (an ordered state), P1: +24.6, +21.1, 13.89, 5.38 (9.14 in the hybrid), not fully relaxed
S883 (an ordered state), P1: +26.7, +22.2, 15.71, 5.15 (8.76 in the hybrid)
S344 (an ordered state), P1: +27.2, +13.7, 15.21, 4.96 (8.57 in the hybrid)
S980 (an ordered state), P1: +28.9, +23.6, 13.43, 4.95 (8.69 in the hybrid)
S971 (an ordered state), P1: +46.0, +23.5, 15.36, 4.97 (8.60 in the hybrid)
The hybrid's share of exact exchange is 1/ε∞. For F1-1, F3-1, S4, S10, F3-2, S38, F1-2, S76, F1-SQS, S227, S802, S883, S971, S980, S5, S344, S30, S6, S7 and S8 it was taken from another low structure's ε∞. Any other ordering takes its framework's.

The polymorphs in DFT, with the static energy of the lowest state calculated for each, in meV per atom above the lowest of all and then against the competing mixture:
F2: 0.0, +4.8
F1: +0.7, +5.5
S4: +1.8, +6.6
S6: +1.8, +6.6
S7: +2.7, +7.5
F3: +3.5, +8.3
S5: +4.3, +9.1
S8: +5.1, +9.9
S10: +9.7, +14.5
S76: +10.9, +15.7
S30: +12.6, +17.3
S38: +17.5, +22.3
S227: +19.9, +24.7
S802: +24.6, +29.4
S883: +26.7, +31.4
S344: +27.2, +32.0
S980: +28.9, +33.6
S971: +46.0, +50.8
In static DFT Ge2Bi3Sb3F32 lies 4.8 meV/atom above SbF5, GeBiF7 and BiSbF8, which are DFT's lowest mixture of the solids that the potential put in a mixture at any temperature. With the potential's free energies shifted by DFT, the lowest polymorph with DFT and its free energy above the products in meV per atom are F2 at +5.1 at 100 K, F2 at +4.5 at 300 K, F2 at +4.2 at 450 K, F2 at +12.9 at 600 K and S4 at +69.6 at 900 K. On that basis, at 100 K Ge2Bi3Sb3F32 is unstable, and would split into BiSbF8, GeBiF7 and SbF5; at 300 and 450 K it is within 5 meV/atom of BiSbF8, GeBiF7 and SbF5, which is taken as too close to call; at 600 K it is unstable, and would split into BiSbF8 and GeF4 gas; at 900 K it is unstable, and would split into BiF3, GeF4 gas and SbF5 gas.

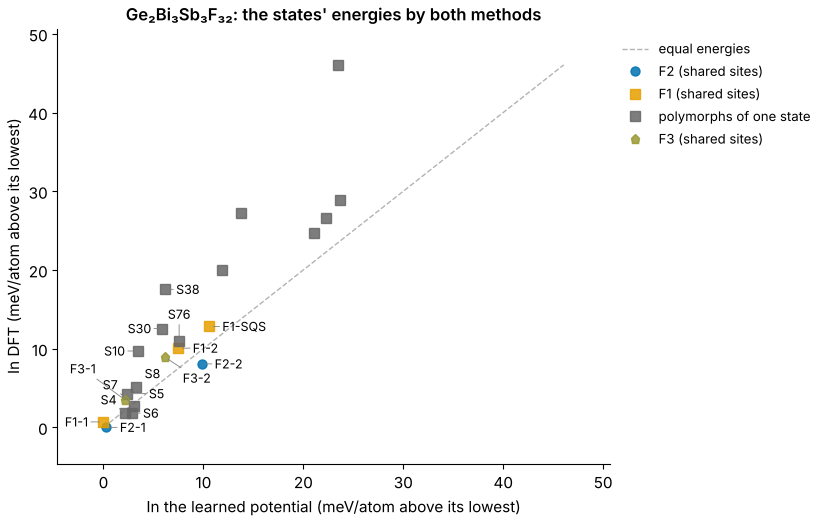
The static energies of the 22 states calculated in r²SCAN+rVV10 against the learned potential's, by polymorph. DFT puts F2-1 lowest, and the potential's lowest of these, F1-1, 0.7 meV/atom above it. After a common shift the two differ by 5.5 meV/atom, as a root mean square.

## Each polymorph's properties

Each polymorph has its own properties, averaged over its own orderings and no others. An ordering's share is the potential's, for all the orderings that it stands for, times the Boltzmann factor of what DFT changes in the energy of its cell. Where one ordering's DFT energy is rough, its polymorph keeps the potential's shares, and DFT moves no weight. An error of 1 meV per atom in a large cell is several kT, so DFT's shares can fall on one ordering by chance, and the average under the potential's own shares follows in brackets. The spread is that over the orderings. The polymorphs' properties are for static structures, with no thermal expansion and no shift of the gap by vibrations.

Polymorph F2 at 100 K: F2-1 100%. That is 1.0 effective orderings, and the weights are the potential's.
volume: 14.73 Å³/atom
r²SCAN+rVV10 gap: 5.303 eV
r²SCAN+rVV10 direct gap: 5.327 eV
gap in the hybrid: 9.089 eV
mean inverse hole mass: 0.15 per electron mass
mean inverse electron mass: 0.53 per electron mass
framework's ε∞: 2.34

Polymorph F2 at 200 K: F2-1 100%. That is 1.0 effective orderings, and the weights are the potential's.
volume: 14.73 Å³/atom
r²SCAN+rVV10 gap: 5.303 eV
r²SCAN+rVV10 direct gap: 5.327 eV
gap in the hybrid: 9.089 eV
mean inverse hole mass: 0.15 per electron mass
mean inverse electron mass: 0.53 per electron mass
framework's ε∞: 2.34

Polymorph F2 at 300 K: F2-1 100%. That is 1.0 effective orderings, and the weights are the potential's.
volume: 14.73 Å³/atom, spread 0.00 (14.73)
r²SCAN+rVV10 gap: 5.303 eV, spread 0.001 (5.303)
r²SCAN+rVV10 direct gap: 5.327 eV, spread 0.001 (5.327)
gap in the hybrid: 9.089 eV, spread 0.001 (9.089)
mean inverse hole mass: 0.15 per electron mass, spread 0.00 (0.15)
mean inverse electron mass: 0.53 per electron mass, spread 0.00 (0.53)
framework's ε∞: 2.34

Polymorph F2 at 450 K: F2-1 100%. That is 1.0 effective orderings, and DFT moved under 0.05% of the weight.
volume: 14.73 Å³/atom, spread 0.00 (14.73)
r²SCAN+rVV10 gap: 5.303 eV, spread 0.007 (5.303)
r²SCAN+rVV10 direct gap: 5.327 eV, spread 0.007 (5.327)
gap in the hybrid: 9.089 eV, spread 0.007 (9.089)
mean inverse hole mass: 0.15 per electron mass, spread 0.00 (0.15)
mean inverse electron mass: 0.53 per electron mass, spread 0.00 (0.53)
framework's ε∞: 2.34

Polymorph F2 at 600 K: F2-1 100%. That is 1.0 effective orderings, and DFT moved 0.3% of the weight.
volume: 14.73 Å³/atom, spread 0.01 (14.73)
r²SCAN+rVV10 gap: 5.302 eV, spread 0.021 (5.303)
r²SCAN+rVV10 direct gap: 5.325 eV, spread 0.021 (5.326)
gap in the hybrid: 9.088 eV, spread 0.021 (9.089)
mean inverse hole mass: 0.15 per electron mass, spread 0.00 (0.15)
mean inverse electron mass: 0.53 per electron mass, spread 0.00 (0.53)
framework's ε∞: 2.34

Polymorph F2 at 750 K: F2-1 98%, F2-2 1.6%. That is 1.0 effective orderings, and DFT moved 1.0% of the weight.
volume: 14.73 Å³/atom, spread 0.01 (14.73)
r²SCAN+rVV10 gap: 5.298 eV, spread 0.041 (5.301)
r²SCAN+rVV10 direct gap: 5.322 eV, spread 0.042 (5.325)
gap in the hybrid: 9.084 eV, spread 0.040 (9.087)
mean inverse hole mass: 0.14 per electron mass, spread 0.00 (0.15)
mean inverse electron mass: 0.53 per electron mass, spread 0.01 (0.53)
framework's ε∞: 2.34

Polymorph F2 at 900 K: F2-1 96%, F2-2 4.0%. That is 1.1 effective orderings, and DFT moved 2.1% of the weight.
volume: 14.73 Å³/atom, spread 0.02 (14.73)
r²SCAN+rVV10 gap: 5.290 eV, spread 0.063 (5.297)
r²SCAN+rVV10 direct gap: 5.314 eV, spread 0.065 (5.321)
gap in the hybrid: 9.077 eV, spread 0.063 (9.084)
mean inverse hole mass: 0.14 per electron mass, spread 0.01 (0.14)
mean inverse electron mass: 0.53 per electron mass, spread 0.01 (0.53)
framework's ε∞: 2.34

Polymorph F2 at 1050 K: F2-1 92%, F2-2 7.6%. That is 1.2 effective orderings, and DFT moved 3.5% of the weight.
volume: 14.72 Å³/atom, spread 0.03 (14.73)
r²SCAN+rVV10 gap: 5.279 eV, spread 0.085 (5.290)
r²SCAN+rVV10 direct gap: 5.302 eV, spread 0.087 (5.314)
gap in the hybrid: 9.065 eV, spread 0.085 (9.077)
mean inverse hole mass: 0.14 per electron mass, spread 0.01 (0.14)
mean inverse electron mass: 0.52 per electron mass, spread 0.01 (0.53)
framework's ε∞: 2.34

Polymorph F2 at 1200 K: F2-1 88%, F2-2 12%. That is 1.3 effective orderings, and DFT moved 5.0% of the weight.
volume: 14.72 Å³/atom, spread 0.04 (14.72)
r²SCAN+rVV10 gap: 5.264 eV, spread 0.105 (5.280)
r²SCAN+rVV10 direct gap: 5.287 eV, spread 0.108 (5.303)
gap in the hybrid: 9.051 eV, spread 0.104 (9.067)
mean inverse hole mass: 0.14 per electron mass, spread 0.01 (0.14)
mean inverse electron mass: 0.52 per electron mass, spread 0.02 (0.52)
framework's ε∞: 2.34

Polymorph F2 at 1500 K: F2-1 77%, F2-2 23%. That is 1.5 effective orderings, and DFT moved 7.2% of the weight.
volume: 14.71 Å³/atom, spread 0.05 (14.72)
r²SCAN+rVV10 gap: 5.230 eV, spread 0.135 (5.253)
r²SCAN+rVV10 direct gap: 5.252 eV, spread 0.138 (5.276)
gap in the hybrid: 9.017 eV, spread 0.134 (9.040)
mean inverse hole mass: 0.14 per electron mass, spread 0.02 (0.14)
mean inverse electron mass: 0.52 per electron mass, spread 0.02 (0.52)
framework's ε∞: 2.34

Polymorph F2 at 1800 K: F2-1 67%, F2-2 33%. That is 1.8 effective orderings, and DFT moved 8.0% of the weight.
volume: 14.70 Å³/atom, spread 0.05 (14.70)
r²SCAN+rVV10 gap: 5.197 eV, spread 0.151 (5.223)
r²SCAN+rVV10 direct gap: 5.218 eV, spread 0.155 (5.244)
gap in the hybrid: 8.984 eV, spread 0.150 (9.010)
mean inverse hole mass: 0.13 per electron mass, spread 0.02 (0.14)
mean inverse electron mass: 0.51 per electron mass, spread 0.03 (0.51)
framework's ε∞: 2.34

Polymorph F1 at 100 K: F1-1 100%. That is 1.0 effective orderings, and the weights are the potential's.
volume: 14.81 Å³/atom
r²SCAN+rVV10 gap: 5.010 eV
r²SCAN+rVV10 direct gap: 5.019 eV
gap in the hybrid: 8.713 eV
mean inverse hole mass: 0.17 per electron mass
mean inverse electron mass: 0.66 per electron mass

Polymorph F1 at 200 K: F1-1 100%. That is 1.0 effective orderings, and the weights are the potential's.
volume: 14.81 Å³/atom
r²SCAN+rVV10 gap: 5.010 eV
r²SCAN+rVV10 direct gap: 5.019 eV
gap in the hybrid: 8.713 eV
mean inverse hole mass: 0.17 per electron mass
mean inverse electron mass: 0.66 per electron mass

Polymorph F1 at 300 K: F1-1 100%. That is 1.0 effective orderings, and the weights are the potential's.
volume: 14.81 Å³/atom
r²SCAN+rVV10 gap: 5.010 eV, spread 0.000 (5.010)
r²SCAN+rVV10 direct gap: 5.019 eV, spread 0.000 (5.019)
gap in the hybrid: 8.713 eV
mean inverse hole mass: 0.17 per electron mass, spread 0.00 (0.17)
mean inverse electron mass: 0.66 per electron mass

Polymorph F1 at 450 K: F1-1 100%. That is 1.0 effective orderings, and DFT moved under 0.05% of the weight.
volume: 14.81 Å³/atom, spread 0.00 (14.81)
r²SCAN+rVV10 gap: 5.010 eV, spread 0.003 (5.010)
r²SCAN+rVV10 direct gap: 5.019 eV, spread 0.003 (5.019)
gap in the hybrid: 8.713 eV, spread 0.000 (8.713)
mean inverse hole mass: 0.17 per electron mass, spread 0.00 (0.17)
mean inverse electron mass: 0.66 per electron mass, spread 0.00 (0.66)

Polymorph F1 at 600 K: F1-1 100%. That is 1.0 effective orderings, and DFT moved 0.3% of the weight.
volume: 14.81 Å³/atom, spread 0.00 (14.81)
r²SCAN+rVV10 gap: 5.010 eV, spread 0.010 (5.009)
r²SCAN+rVV10 direct gap: 5.018 eV, spread 0.010 (5.017)
gap in the hybrid: 8.713 eV, spread 0.002 (8.713)
mean inverse hole mass: 0.17 per electron mass, spread 0.01 (0.17)
mean inverse electron mass: 0.66 per electron mass, spread 0.00 (0.66)

Polymorph F1 at 750 K: F1-1 100%. That is 1.0 effective orderings, and DFT moved 1.0% of the weight.
volume: 14.81 Å³/atom, spread 0.00 (14.81)
r²SCAN+rVV10 gap: 5.008 eV, spread 0.022 (5.005)
r²SCAN+rVV10 direct gap: 5.017 eV, spread 0.022 (5.014)
gap in the hybrid: 8.713 eV, spread 0.003 (8.713)
mean inverse hole mass: 0.17 per electron mass, spread 0.01 (0.16)
mean inverse electron mass: 0.66 per electron mass, spread 0.00 (0.66)

Polymorph F1 at 900 K: F1-1 99%, F1-2 1.4%. That is 1.0 effective orderings, and DFT moved 2.2% of the weight.
volume: 14.81 Å³/atom, spread 0.00 (14.81)
r²SCAN+rVV10 gap: 5.005 eV, spread 0.037 (4.998)
r²SCAN+rVV10 direct gap: 5.014 eV, spread 0.038 (5.007)
gap in the hybrid: 8.713 eV, spread 0.006 (8.715)
mean inverse hole mass: 0.16 per electron mass, spread 0.02 (0.16)
mean inverse electron mass: 0.66 per electron mass, spread 0.01 (0.65)

Polymorph F1 at 1050 K: F1-1 97%, F1-2 3.2%. That is 1.1 effective orderings, and DFT moved 3.8% of the weight.
volume: 14.81 Å³/atom, spread 0.01 (14.81)
r²SCAN+rVV10 gap: 5.000 eV, spread 0.055 (4.988)
r²SCAN+rVV10 direct gap: 5.009 eV, spread 0.056 (4.997)
gap in the hybrid: 8.714 eV, spread 0.008 (8.716)
mean inverse hole mass: 0.16 per electron mass, spread 0.03 (0.15)
mean inverse electron mass: 0.65 per electron mass, spread 0.01 (0.65)

Polymorph F1 at 1200 K: F1-1 94%, F1-2 5.7%. That is 1.1 effective orderings, and DFT moved 5.4% of the weight.
volume: 14.81 Å³/atom, spread 0.01 (14.81)
r²SCAN+rVV10 gap: 4.992 eV, spread 0.072 (4.975)
r²SCAN+rVV10 direct gap: 5.000 eV, spread 0.074 (4.983)
gap in the hybrid: 8.716 eV, spread 0.011 (8.718)
mean inverse hole mass: 0.16 per electron mass, spread 0.04 (0.15)
mean inverse electron mass: 0.65 per electron mass, spread 0.01 (0.65)

Polymorph F1 at 1500 K: F1-1 87%, F1-2 13%. That is 1.3 effective orderings, and DFT moved 7.9% of the weight.
volume: 14.81 Å³/atom, spread 0.01 (14.81)
r²SCAN+rVV10 gap: 4.970 eV, spread 0.104 (4.946)
r²SCAN+rVV10 direct gap: 4.978 eV, spread 0.106 (4.953)
gap in the hybrid: 8.719 eV, spread 0.016 (8.723)
mean inverse hole mass: 0.15 per electron mass, spread 0.05 (0.13)
mean inverse electron mass: 0.65 per electron mass, spread 0.02 (0.64)

Polymorph F1 at 1800 K: F1-1 79%, F1-2 21%. That is 1.5 effective orderings, and DFT moved 9.1% of the weight.
volume: 14.81 Å³/atom, spread 0.01 (14.82)
r²SCAN+rVV10 gap: 4.944 eV, spread 0.127 (4.916)
r²SCAN+rVV10 direct gap: 4.952 eV, spread 0.130 (4.923)
gap in the hybrid: 8.723 eV, spread 0.020 (8.727)
mean inverse hole mass: 0.13 per electron mass, spread 0.07 (0.12)
mean inverse electron mass: 0.64 per electron mass, spread 0.02 (0.64)

Polymorph S4, which is taken as one ordered structure:
volume: 14.54 Å³/atom
r²SCAN+rVV10 gap: 5.237 eV
r²SCAN+rVV10 direct gap: 5.262 eV
gap in the hybrid: 8.995 eV
mean inverse hole mass: 0.24 per electron mass
mean inverse electron mass: 0.60 per electron mass

Polymorph S6, which is taken as one ordered structure:
volume: 14.59 Å³/atom
r²SCAN+rVV10 gap: 5.306 eV
r²SCAN+rVV10 direct gap: 5.319 eV
gap in the hybrid: 9.050 eV
mean inverse hole mass: 0.10 per electron mass
mean inverse electron mass: 0.42 per electron mass

Polymorph S7, which is taken as one ordered structure:
volume: 14.31 Å³/atom
r²SCAN+rVV10 gap: 4.755 eV
r²SCAN+rVV10 direct gap: 4.812 eV
gap in the hybrid: 8.411 eV
mean inverse hole mass: 0.21 per electron mass
mean inverse electron mass: 0.77 per electron mass

Polymorph F3 at 100 K: F3-1 100%. That is 1.0 effective orderings, and the weights are the potential's.
volume: 14.69 Å³/atom
r²SCAN+rVV10 gap: 5.177 eV
r²SCAN+rVV10 direct gap: 5.195 eV
gap in the hybrid: 8.985 eV
mean inverse hole mass: 0.08 per electron mass
mean inverse electron mass: 0.35 per electron mass

Polymorph F3 at 200 K: F3-1 100%. That is 1.0 effective orderings, and DFT moved under 0.05% of the weight.
volume: 14.69 Å³/atom, spread 0.00 (14.68)
r²SCAN+rVV10 gap: 5.177 eV, spread 0.001 (5.177)
r²SCAN+rVV10 direct gap: 5.195 eV, spread 0.001 (5.195)
gap in the hybrid: 8.985 eV, spread 0.001 (8.985)
mean inverse hole mass: 0.08 per electron mass, spread 0.00 (0.08)
mean inverse electron mass: 0.35 per electron mass, spread 0.00 (0.35)

Polymorph F3 at 300 K: F3-1 100%. That is 1.0 effective orderings, and DFT moved 0.2% of the weight.
volume: 14.68 Å³/atom, spread 0.01 (14.68)
r²SCAN+rVV10 gap: 5.177 eV, spread 0.010 (5.176)
r²SCAN+rVV10 direct gap: 5.195 eV, spread 0.010 (5.193)
gap in the hybrid: 8.985 eV, spread 0.005 (8.984)
mean inverse hole mass: 0.08 per electron mass, spread 0.00 (0.08)
mean inverse electron mass: 0.36 per electron mass, spread 0.00 (0.36)

Polymorph F3 at 450 K: F3-1 99%. That is 1.0 effective orderings, and DFT moved 1.7% of the weight.
volume: 14.68 Å³/atom, spread 0.04 (14.67)
r²SCAN+rVV10 gap: 5.174 eV, spread 0.042 (5.164)
r²SCAN+rVV10 direct gap: 5.192 eV, spread 0.042 (5.182)
gap in the hybrid: 8.983 eV, spread 0.022 (8.978)
mean inverse hole mass: 0.08 per electron mass, spread 0.00 (0.08)
mean inverse electron mass: 0.36 per electron mass, spread 0.02 (0.36)

Polymorph F3 at 600 K: F3-1 98%, F3-2 2.2%. That is 1.1 effective orderings, and DFT moved 4.4% of the weight.
volume: 14.67 Å³/atom, spread 0.08 (14.65)
r²SCAN+rVV10 gap: 5.164 eV, spread 0.086 (5.138)
r²SCAN+rVV10 direct gap: 5.182 eV, spread 0.087 (5.156)
gap in the hybrid: 8.978 eV, spread 0.046 (8.964)
mean inverse hole mass: 0.08 per electron mass, spread 0.01 (0.07)
mean inverse electron mass: 0.36 per electron mass, spread 0.04 (0.37)

Polymorph F3 at 750 K: F3-1 95%, F3-2 5.4%. That is 1.1 effective orderings, and DFT moved 7.0% of the weight.
volume: 14.66 Å³/atom, spread 0.12 (14.62)
r²SCAN+rVV10 gap: 5.145 eV, spread 0.132 (5.105)
r²SCAN+rVV10 direct gap: 5.163 eV, spread 0.133 (5.122)
gap in the hybrid: 8.968 eV, spread 0.070 (8.946)
mean inverse hole mass: 0.07 per electron mass, spread 0.01 (0.07)
mean inverse electron mass: 0.37 per electron mass, spread 0.06 (0.39)

Polymorph F3 at 900 K: F3-1 90%, F3-2 10%. That is 1.2 effective orderings, and DFT moved 8.9% of the weight.
volume: 14.63 Å³/atom, spread 0.16 (14.58)
r²SCAN+rVV10 gap: 5.120 eV, spread 0.173 (5.068)
r²SCAN+rVV10 direct gap: 5.137 eV, spread 0.175 (5.085)
gap in the hybrid: 8.954 eV, spread 0.092 (8.927)
mean inverse hole mass: 0.07 per electron mass, spread 0.02 (0.07)
mean inverse electron mass: 0.38 per electron mass, spread 0.08 (0.40)

Polymorph F3 at 1050 K: F3-1 85%, F3-2 15%. That is 1.3 effective orderings, and DFT moved 10% of the weight.
volume: 14.61 Å³/atom, spread 0.19 (14.55)
r²SCAN+rVV10 gap: 5.091 eV, spread 0.206 (5.033)
r²SCAN+rVV10 direct gap: 5.108 eV, spread 0.208 (5.050)
gap in the hybrid: 8.939 eV, spread 0.110 (8.908)
mean inverse hole mass: 0.07 per electron mass, spread 0.02 (0.06)
mean inverse electron mass: 0.39 per electron mass, spread 0.09 (0.42)

Polymorph F3 at 1200 K: F3-1 80%, F3-2 20%. That is 1.5 effective orderings, and DFT moved 10% of the weight.
volume: 14.58 Å³/atom, spread 0.21 (14.52)
r²SCAN+rVV10 gap: 5.062 eV, spread 0.232 (5.001)
r²SCAN+rVV10 direct gap: 5.078 eV, spread 0.234 (5.017)
gap in the hybrid: 8.923 eV, spread 0.124 (8.891)
mean inverse hole mass: 0.06 per electron mass, spread 0.02 (0.06)
mean inverse electron mass: 0.41 per electron mass, spread 0.10 (0.43)

Polymorph F3 at 1500 K: F3-1 71%, F3-2 29%. That is 1.7 effective orderings, and DFT moved 10% of the weight.
volume: 14.53 Å³/atom, spread 0.25 (14.47)
r²SCAN+rVV10 gap: 5.005 eV, spread 0.266 (4.946)
r²SCAN+rVV10 direct gap: 5.021 eV, spread 0.268 (4.962)
gap in the hybrid: 8.893 eV, spread 0.142 (8.861)
mean inverse hole mass: 0.06 per electron mass, spread 0.03 (0.05)
mean inverse electron mass: 0.43 per electron mass, spread 0.12 (0.46)

Polymorph F3 at 1800 K: F3-1 62%, F3-2 38%. That is 1.9 effective orderings, and DFT moved 9.1% of the weight.
volume: 14.48 Å³/atom, spread 0.26 (14.43)
r²SCAN+rVV10 gap: 4.956 eV, spread 0.283 (4.903)
r²SCAN+rVV10 direct gap: 4.972 eV, spread 0.285 (4.918)
gap in the hybrid: 8.867 eV, spread 0.151 (8.839)
mean inverse hole mass: 0.05 per electron mass, spread 0.03 (0.05)
mean inverse electron mass: 0.45 per electron mass, spread 0.12 (0.47)

Polymorph S5, which is taken as one ordered structure:
volume: 15.12 Å³/atom
r²SCAN+rVV10 gap: 5.331 eV
r²SCAN+rVV10 direct gap: 5.344 eV
gap in the hybrid: 9.066 eV
mean inverse hole mass: 0.24 per electron mass
mean inverse electron mass: 0.49 per electron mass

Polymorph S8, which is taken as one ordered structure:
volume: 15.40 Å³/atom
r²SCAN+rVV10 gap: 4.882 eV
r²SCAN+rVV10 direct gap: 4.942 eV
gap in the hybrid: 8.611 eV
mean inverse hole mass: 0.36 per electron mass
mean inverse electron mass: 0.57 per electron mass

Polymorph S10, which is taken as one ordered structure:
volume: 15.06 Å³/atom
r²SCAN+rVV10 gap: 5.027 eV
r²SCAN+rVV10 direct gap: 5.127 eV
gap in the hybrid: 8.643 eV
mean inverse hole mass: 0.31 per electron mass
mean inverse electron mass: 0.72 per electron mass

Polymorph S76, which is taken as one ordered structure:
volume: 13.75 Å³/atom
r²SCAN+rVV10 gap: 4.437 eV
r²SCAN+rVV10 direct gap: 4.475 eV
gap in the hybrid: 8.101 eV
mean inverse hole mass: 0.17 per electron mass
mean inverse electron mass: 0.47 per electron mass

Polymorph S30, which is taken as one ordered structure:
volume: 14.80 Å³/atom
r²SCAN+rVV10 gap: 4.826 eV
r²SCAN+rVV10 direct gap: 4.901 eV
gap in the hybrid: 8.483 eV
mean inverse hole mass: 0.24 per electron mass
mean inverse electron mass: 0.81 per electron mass

Polymorph S38, which is taken as one ordered structure:
volume: 15.37 Å³/atom
r²SCAN+rVV10 gap: 5.420 eV
r²SCAN+rVV10 direct gap: 5.437 eV
gap in the hybrid: 9.017 eV
mean inverse hole mass: 0.22 per electron mass
mean inverse electron mass: 0.52 per electron mass

Polymorph S227, which is taken as one ordered structure:
volume: 14.69 Å³/atom
r²SCAN+rVV10 gap: 4.719 eV
r²SCAN+rVV10 direct gap: 4.751 eV
gap in the hybrid: 8.271 eV
mean inverse hole mass: 0.68 per electron mass
mean inverse electron mass: 0.72 per electron mass

Polymorph S802, which is taken as one ordered structure:
volume: 13.89 Å³/atom
r²SCAN+rVV10 gap: 5.375 eV
r²SCAN+rVV10 direct gap: 5.405 eV
gap in the hybrid: 9.137 eV
mean inverse hole mass: 0.15 per electron mass
mean inverse electron mass: 0.56 per electron mass

Polymorph S883, which is taken as one ordered structure:
volume: 15.71 Å³/atom
r²SCAN+rVV10 gap: 5.152 eV
r²SCAN+rVV10 direct gap: 5.166 eV
gap in the hybrid: 8.762 eV
mean inverse hole mass: 0.01 per electron mass
mean inverse electron mass: 0.60 per electron mass

Polymorph S344, which is taken as one ordered structure:
volume: 15.21 Å³/atom
r²SCAN+rVV10 gap: 4.959 eV
r²SCAN+rVV10 direct gap: 5.001 eV
gap in the hybrid: 8.569 eV
mean inverse hole mass: 0.20 per electron mass
mean inverse electron mass: 0.91 per electron mass

Polymorph S980, which is taken as one ordered structure:
volume: 13.43 Å³/atom
r²SCAN+rVV10 gap: 4.954 eV
r²SCAN+rVV10 direct gap: 5.021 eV
gap in the hybrid: 8.688 eV
mean inverse hole mass: 0.05 per electron mass
mean inverse electron mass: 0.68 per electron mass

Polymorph S971, which is taken as one ordered structure:
volume: 15.36 Å³/atom
r²SCAN+rVV10 gap: 4.967 eV
r²SCAN+rVV10 direct gap: 4.967 eV
gap in the hybrid: 8.598 eV
mean inverse hole mass: 0.10 per electron mass
mean inverse electron mass: 0.48 per electron mass

The average r²SCAN+rVV10 gap of polymorph F2 at 900 K, as each ordering's share times its value:
F2-1: 0.9602 × 5.303 = 5.0920
F2-2: 0.0398 × 4.981 = 0.1983
The sum is 5.2903 over shares of 1.0000, which gives 5.290 eV.

The average r²SCAN+rVV10 gap of polymorph F1 at 900 K, as each ordering's share times its value:
F1-1: 0.9856 × 5.010 = 4.9379
F1-2: 0.0144 × 4.699 = 0.0678
The sum is 5.0057 over shares of 1.0000, which gives 5.006 eV.

The average r²SCAN+rVV10 gap of polymorph F3 at 900 K, as each ordering's share times its value:
F3-1: 0.9025 × 5.177 = 4.6722
F3-2: 0.0975 × 4.594 = 0.4478
The sum is 5.1200 over shares of 1.0000, which gives 5.120 eV.

The mean density of states of polymorph F2 at 300 K, per eV and atom, every 0.2 eV from -8 eV, with each ordering's valence top or Fermi level at 0:
0.00 0.00 0.11 0.38 0.24 0.13 0.17 0.09 0.07 0.04 0.02 0.01 0.00 0.00 0.08 0.29 0.40 0.41 0.63 1.01 0.72 0.30 0.28 0.39 0.51 0.71 0.87 0.93 1.03 1.05 1.26 1.57 1.79 1.67 1.58 1.76 1.58 0.86 0.36 0.43 0.27 0.01 0.00 0.00 0.00 0.00 0.00 0.00 0.00 0.00 0.00 0.00 0.00 0.00 0.00 0.00 0.00 0.00 0.00 0.00 0.00 0.00 0.00 0.00 0.00 0.00 0.03 0.17 0.23 0.19 0.12

The mean density of states of polymorph F2 at 900 K, per eV and atom, every 0.2 eV from -8 eV, with each ordering's valence top or Fermi level at 0:
0.01 0.01 0.12 0.37 0.23 0.13 0.17 0.09 0.07 0.04 0.02 0.01 0.00 0.00 0.08 0.29 0.40 0.41 0.63 1.00 0.71 0.31 0.29 0.40 0.51 0.71 0.87 0.93 1.04 1.06 1.27 1.57 1.77 1.67 1.59 1.74 1.56 0.85 0.36 0.44 0.28 0.01 0.00 0.00 0.00 0.00 0.00 0.00 0.00 0.00 0.00 0.00 0.00 0.00 0.00 0.00 0.00 0.00 0.00 0.00 0.00 0.00 0.00 0.00 0.00 0.01 0.03 0.18 0.22 0.18 0.12

The mean density of states of polymorph F1 at 300 K, per eV and atom, every 0.2 eV from -8 eV, with each ordering's valence top or Fermi level at 0:
0.01 0.19 0.26 0.17 0.06 0.06 0.09 0.20 0.17 0.03 0.00 0.00 0.02 0.11 0.24 0.35 0.48 0.42 0.57 0.57 0.46 0.49 0.46 0.59 0.67 0.84 0.94 0.91 1.00 1.34 1.62 1.43 1.35 1.38 1.69 1.62 1.22 0.56 0.25 0.58 0.57 0.04 0.00 0.00 0.00 0.00 0.00 0.00 0.00 0.00 0.00 0.00 0.00 0.00 0.00 0.00 0.00 0.00 0.00 0.00 0.00 0.00 0.00 0.00 0.00 0.08 0.13 0.18 0.16 0.17 0.02

The mean density of states of polymorph F1 at 900 K, per eV and atom, every 0.2 eV from -8 eV, with each ordering's valence top or Fermi level at 0:
0.01 0.19 0.26 0.17 0.06 0.06 0.09 0.20 0.17 0.03 0.01 0.00 0.02 0.12 0.24 0.35 0.48 0.42 0.57 0.57 0.46 0.49 0.47 0.60 0.68 0.85 0.94 0.91 1.00 1.35 1.62 1.43 1.35 1.38 1.68 1.60 1.21 0.56 0.25 0.58 0.56 0.04 0.00 0.00 0.00 0.00 0.00 0.00 0.00 0.00 0.00 0.00 0.00 0.00 0.00 0.00 0.00 0.00 0.00 0.00 0.00 0.00 0.00 0.00 0.01 0.08 0.13 0.18 0.16 0.17 0.03

The mean density of states of polymorph F3 at 300 K, per eV and atom, every 0.2 eV from -8 eV, with each ordering's valence top or Fermi level at 0:
0.00 0.14 0.33 0.25 0.17 0.10 0.01 0.08 0.09 0.05 0.02 0.00 0.01 0.13 0.37 0.33 0.39 0.34 0.74 0.59 0.54 0.25 0.49 0.63 0.60 0.87 0.96 1.00 1.09 1.20 1.42 1.51 1.47 1.67 1.78 1.57 0.87 0.52 0.41 0.72 0.26 0.01 0.00 0.00 0.00 0.00 0.00 0.00 0.00 0.00 0.00 0.00 0.00 0.00 0.00 0.00 0.00 0.00 0.00 0.00 0.00 0.00 0.00 0.00 0.00 0.01 0.15 0.17 0.17 0.19 0.05

The mean density of states of polymorph F3 at 900 K, per eV and atom, every 0.2 eV from -8 eV, with each ordering's valence top or Fermi level at 0:
0.02 0.14 0.31 0.24 0.15 0.11 0.02 0.08 0.10 0.05 0.02 0.01 0.02 0.14 0.37 0.35 0.40 0.37 0.70 0.58 0.54 0.28 0.51 0.65 0.63 0.87 0.96 1.01 1.12 1.22 1.42 1.50 1.46 1.68 1.74 1.48 0.83 0.51 0.40 0.70 0.27 0.01 0.00 0.00 0.00 0.00 0.00 0.00 0.00 0.00 0.00 0.00 0.00 0.00 0.00 0.00 0.00 0.00 0.00 0.00 0.00 0.00 0.00 0.01 0.01 0.02 0.16 0.18 0.16 0.17 0.06

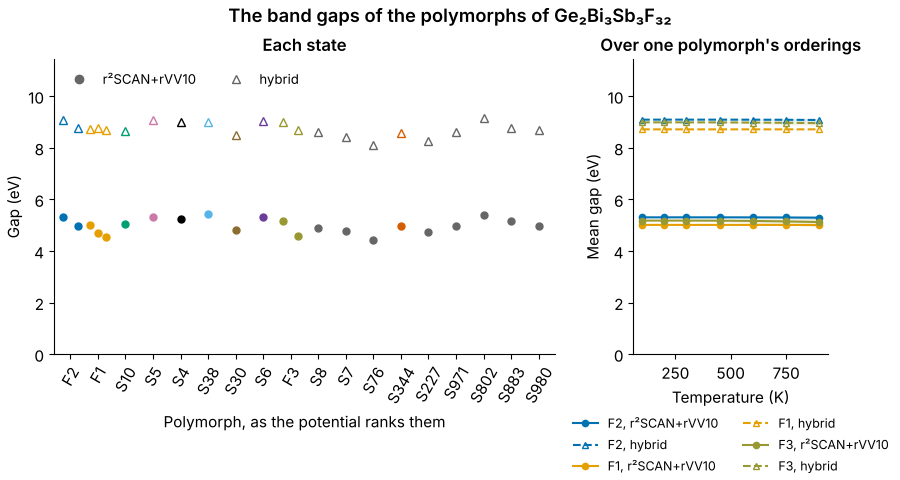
Left, the gaps of each polymorph's states that have DFT, with the hybrid's as triangles; in r²SCAN+rVV10 F2 has 4.98 to 5.30 eV. Right, each polymorph with shared sites averaged over its own static orderings alone, with their spread shaded. In r²SCAN+rVV10 F2 has 5.30 eV at 300 K and 5.29 at 900 K; F1 has 5.01 eV at 300 K and 5.01 at 900 K; F3 has 5.18 eV at 300 K and 5.12 at 900 K.

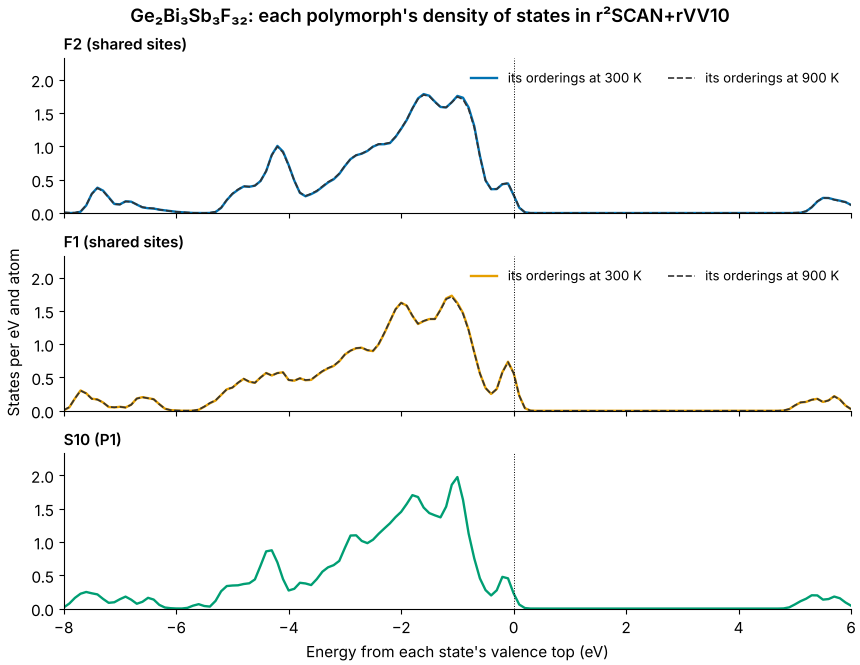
The density of states of F2, F1 and S10, the lowest 3 polymorphs in the potential at 300 K that have DFT. F2 and F1 are each averaged over its own static orderings, as weighted at 300 and 900 K. Each state's valence top is put at 0, and each is smeared by 0.1 eV.
